# Inelastic neutron scattering: K6CaPbSe4O12F2, polymorph F1

The nominal charges in K6CaPbSe4O12F2 are K +1, Ca +2, Pb +2, Se +4, O -2 and F -1.

The phonons here are calculated in the learned interatomic potential that was used for the structure search.

A neutron that creates a phonon loses that phonon's energy, so the scattering at each momentum transfer Q maps the spectrum. For one mode of angular frequency ω and eigenvector e, the strength is |Σ b·exp(−Q·U·Q/2)·(Q·e)/√m|²·(n + 1)·ħ/(2ω). Σ runs over the primitive cell's N atoms, b is the natural element's coherent scattering length in pymatgen's table, U the atom's mean square displacement, m its mass and n the mode's occupation. The dynamical matrix is taken at Q with the atoms' positions in its phases, so e already holds the phase factor through which the atoms interfere. S(Q, E) is the sum of the strengths in an energy bin, averaged over the directions of Q, and divided by N and by the bin's width. Modes under 0.1 THz are left out.

Polymorph F1 is an ensemble of orderings, and the values are those of ordering F1-3 (P1, 52 atoms) alone. It stands for 97% of the weight at 300 K, which is its own and that of any other orderings that weren't calculated and are assigned to it. It is periodic, so disorder among the sites isn't included. In DFT F1-1 relaxes to the same structure as F1-3, so their shares are added.

## Polymorph F1

The phonons are the learned potential's, from a supercell of 2392 atoms. In each of 40 shells of Q, 0.25 1/Å thick, 100 vectors were drawn at random. The table gives S(Q, E) in thousandths of fm² per meV and atom, averaged over ranges of Q in 1/Å. Empty rows are skipped. Below the optical modes the scattering comes from few of the vectors, and is the least sure. Warming fills the low modes, but its thermal factor also weakens every one-phonon line, so the warm spectrum can lie under the cold one at high energies.

| Energy (meV) | 20 K, Q 0 to 2 | 20 K, Q 2 to 4 | 20 K, Q 4 to 6 | 20 K, Q 6 to 8 | 20 K, Q 8 to 10 | 300 K, Q 2 to 10 |
| --- | --- | --- | --- | --- | --- | --- |
| 0.0 to 2.6 | 3.0 | 23.9 | 84.6 | 129.1 | 179.9 | 393.7 |
| 2.6 to 5.2 | 4.3 | 37.0 | 111.2 | 160.0 | 277.1 | 351.9 |
| 5.2 to 7.9 | 5.1 | 48.3 | 138.5 | 218.0 | 318.7 | 315.0 |
| 7.9 to 10.5 | 8.0 | 57.7 | 173.5 | 265.7 | 380.1 | 281.3 |
| 10.5 to 13.1 | 8.0 | 55.6 | 152.1 | 248.4 | 347.6 | 212.0 |
| 13.1 to 15.7 | 6.2 | 46.1 | 126.8 | 203.5 | 283.3 | 147.5 |
| 15.7 to 18.3 | 4.9 | 35.1 | 89.7 | 152.3 | 212.8 | 98.4 |
| 18.3 to 21.0 | 4.6 | 32.1 | 76.9 | 130.3 | 189.9 | 78.1 |
| 21.0 to 23.6 | 3.4 | 23.1 | 61.1 | 97.2 | 136.6 | 54.8 |
| 23.6 to 26.2 | 2.2 | 14.3 | 34.7 | 59.0 | 87.0 | 31.8 |
| 26.2 to 28.8 | 0.9 | 7.1 | 17.0 | 28.4 | 39.6 | 14.9 |
| 28.8 to 31.5 | 0.8 | 5.8 | 13.1 | 22.8 | 32.6 | 11.6 |
| 31.5 to 34.1 | 0.5 | 3.3 | 8.8 | 14.6 | 21.5 | 7.9 |
| 34.1 to 36.7 | 0.3 | 1.5 | 3.8 | 6.6 | 9.9 | 3.5 |
| 36.7 to 39.3 | 0.0 | 0.1 | 0.4 | 0.7 | 0.6 | 0.3 |
| 41.9 to 44.6 | 1.1 | 7.2 | 17.8 | 31.9 | 43.4 | 13.2 |
| 44.6 to 47.2 | 3.0 | 16.9 | 43.8 | 74.4 | 101.5 | 25.0 |
| 47.2 to 49.8 | 1.8 | 9.9 | 25.0 | 43.8 | 59.4 | 15.5 |
| 49.8 to 52.4 | 0.0 | 0.1 | 0.3 | 0.5 | 0.7 | 0.2 |
| 52.4 to 55.0 | 0.4 | 2.8 | 7.0 | 12.0 | 16.8 | 4.2 |
| 55.0 to 57.7 | 0.5 | 3.7 | 8.0 | 14.8 | 20.3 | 5.1 |
| 57.7 to 60.3 | 0.8 | 4.9 | 12.6 | 21.6 | 29.7 | 7.6 |
| 60.3 to 62.9 | 0.0 | 0.1 | 0.1 | 0.3 | 0.2 | 0.1 |
| 83.9 to 86.5 | 0.1 | 0.7 | 1.5 | 2.5 | 4.0 | 1.1 |
| 86.5 to 89.1 | 0.2 | 1.5 | 3.2 | 6.4 | 8.4 | 2.4 |
| 89.1 to 91.7 | 0.1 | 1.6 | 3.9 | 6.5 | 9.7 | 2.7 |
| 91.7 to 94.4 | 0.3 | 2.6 | 5.1 | 9.7 | 13.2 | 3.7 |
| 94.4 to 97.0 | 0.2 | 1.4 | 3.1 | 6.1 | 7.7 | 2.1 |
| 97.0 to 99.6 | 0.5 | 4.7 | 9.7 | 19.3 | 26.2 | 6.7 |
| 99.6 to 102.2 | 0.3 | 2.4 | 4.9 | 10.2 | 12.8 | 3.3 |
| 102.2 to 104.9 | 0.7 | 3.3 | 7.4 | 14.5 | 19.8 | 4.8 |
| 104.9 to 107.5 | 1.0 | 4.5 | 9.9 | 19.4 | 26.9 | 6.0 |
| 107.5 to 110.1 | 0.1 | 0.2 | 0.4 | 1.0 | 1.3 | 0.3 |

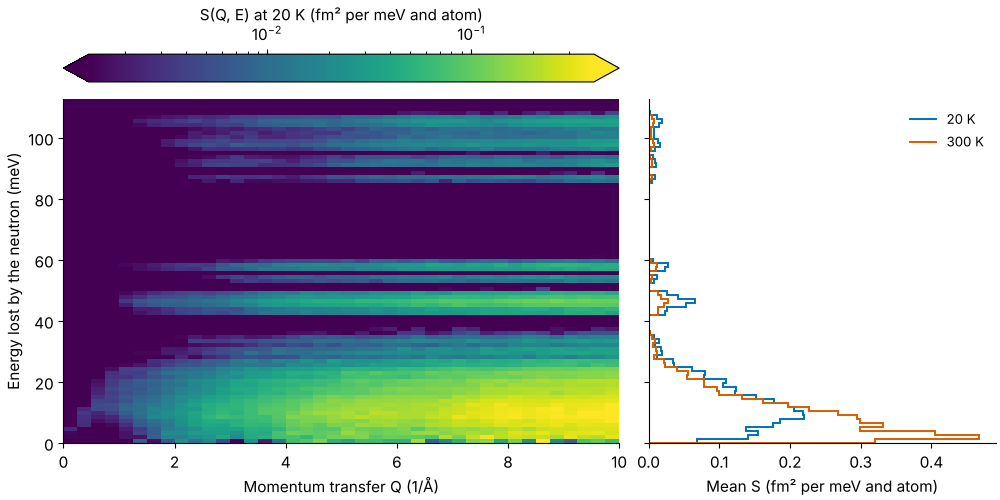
The coherent one-phonon scattering by a powder of F1 at 20 K (left, on a logarithmic scale), and its mean over Q from 2 to 10 1/Å at two temperatures (right). The speckle comes from sampling 100 vectors in each shell of Q.

These are the peaks of the mean spectrum at 20 K. A peak is a bin, 1.31 meV wide, that stands over three combined standard errors above the dip between it and any higher one. The search starts after the first bin that lies wholly above 0.1 THz, and at most the ten highest are listed.

| Energy (meV) | THz | S (fm² per meV and atom) | Standard error of S over ten batches of directions |
| --- | --- | --- | --- |
| 8.5 | 2.06 | 0.2200 | ±0.0029 |
| 29.5 | 7.13 | 0.0195 | ±0.0004 |
| 33.4 | 8.08 | 0.0147 | ±0.0003 |
| 46.5 | 11.25 | 0.0653 | ±0.0006 |
| 54.4 | 13.15 | 0.0118 | ±0.0003 |
| 58.3 | 14.10 | 0.0274 | ±0.0006 |
| 87.2 | 21.07 | 0.0090 | ±0.0002 |
| 91.1 | 22.03 | 0.0108 | ±0.0003 |
| 97.6 | 23.61 | 0.0162 | ±0.0003 |
| 105.5 | 25.51 | 0.0186 | ±0.0003 |

## Limits

As a test, six supercells were drawn from the harmonic phonons' own distribution of displacements, with zero-point motion. This is the rms force that the harmonic constants miss in them, as a share of the whole, at the first of 100, 300 and 600 K where it passes 40%. The test's supercell is smaller than the phonons', and has harmonic constants of its own. A large share need not shift an element's mean frequency much.

| T (K) | All atoms of F1 | O | F | K | Ca | Se | Pb |
| --- | --- | --- | --- | --- | --- | --- | --- |
| 300 | 48% | 52% | 37% | 63% | 31% | 43% | 36% |

The bars cover the sampling alone. Incoherent scattering, absorption, scattering by several phonons and the modes' widths are left out, as is which Q and E an instrument can reach. With the force constants interpolated between the supercell's own wave vectors, F1 has imaginary modes down to 0.46i THz, which are left out of any sum that meets them. At q = (0, 1/2, 0) in the conventional cell's reciprocal axes, interpolation gives 0.46i THz, and a supercell that holds that wave vector gives 0.16 THz. So that mode is an artefact of the interpolation. False softness tends to overstate the atoms' thermal motion, and makes other values that hang on the lowest modes less sure. In F1 48% of the rms force at 300 K isn't harmonic, so its values at that temperature and above are rough. No separate long-range electric term is added to the phonons, so the splitting of longitudinal from transverse optical modes is missing at Γ and rough near it.
